# Local structure and the atoms' vibrations: TiSi3PbSe9, polymorph F2

The nominal charges in TiSi3PbSe9 are Ti +4, Si +4, Pb +2 and Se -2.

The phonons here are calculated in the learned interatomic potential that was used for the structure search.

Total scattering and X-ray absorption fine structure see distances between atoms, blurred by vibration. Neighbours tend to move together, so the blur is less than their separate motions would give. For two atoms joined by the unit vector d, the mean square relative displacement is σ² = d·U₁·d + d·U₂·d − 2⟨(d·u₁)(d·u₂)⟩, where U is an atom's own mean square displacement and the last term is summed over all the phonons with their phases.

Polymorph F2's values are those of ordering F2-1 (P-1, 56 atoms) alone. It stands for 100% of the weight at 300 K, which is its own and that of any other orderings that weren't calculated and are assigned to it. It is periodic, so disorder among the sites isn't included.

## Polymorph F2

The phonons are the learned potential's, from a supercell of 1568 atoms and a mesh of 12×6×4 wave vectors. Distances are those of its static structure, with no thermal expansion.

### Near contacts

Each row is a set of contacts that symmetry makes equal, in the first shell of its two elements. Two elements are listed if their shortest distance is within 1.25 times the larger of their nearest-neighbour distances. A shell ends at the widest gap in their distances that begins within 1.35 times the shortest. σ² is in Å². The last column is the share of the two atoms' separate motion at 300 K that their moving together removes.

| Pair | Length (Å) | In the primitive cell | σ² at 20 K | σ² at 100 K | σ² at 200 K | σ² at 300 K | σ² at 450 K | σ² at 600 K | Correlation |
| --- | --- | --- | --- | --- | --- | --- | --- | --- | --- |
| Si–Se | 2.214 | 2 | 0.0019 | 0.0019 | 0.0021 | 0.0025 | 0.0033 | 0.0042 | 93% |
| Si–Se | 2.220 | 2 | 0.0019 | 0.0019 | 0.0021 | 0.0026 | 0.0034 | 0.0042 | 92% |
| Si–Se | 2.265 | 2 | 0.0020 | 0.0020 | 0.0023 | 0.0028 | 0.0037 | 0.0047 | 89% |
| Si–Se | 2.269 | 2 | 0.0020 | 0.0020 | 0.0023 | 0.0028 | 0.0037 | 0.0048 | 89% |
| Si–Se | 2.271 | 2 | 0.0021 | 0.0021 | 0.0024 | 0.0029 | 0.0039 | 0.0050 | 90% |
| Si–Se | 2.272 | 2 | 0.0020 | 0.0020 | 0.0023 | 0.0028 | 0.0037 | 0.0048 | 92% |
| Si–Se | 2.275 | 2 | 0.0020 | 0.0020 | 0.0023 | 0.0028 | 0.0038 | 0.0048 | 92% |
| Si–Se | 2.276 | 2 | 0.0020 | 0.0020 | 0.0023 | 0.0028 | 0.0038 | 0.0048 | 89% |
| Si–Se | 2.277 | 2 | 0.0021 | 0.0022 | 0.0026 | 0.0032 | 0.0043 | 0.0054 | 86% |
| Si–Se | 2.278 | 2 | 0.0020 | 0.0021 | 0.0023 | 0.0028 | 0.0038 | 0.0048 | 89% |
| Si–Se | 2.278 | 2 | 0.0020 | 0.0021 | 0.0024 | 0.0029 | 0.0038 | 0.0049 | 88% |
| Si–Se | 2.278 | 2 | 0.0021 | 0.0022 | 0.0026 | 0.0032 | 0.0043 | 0.0055 | 86% |
| Si–Se | 2.279 | 2 | 0.0021 | 0.0021 | 0.0025 | 0.0030 | 0.0040 | 0.0051 | 89% |
| Si–Se | 2.279 | 2 | 0.0020 | 0.0021 | 0.0024 | 0.0029 | 0.0039 | 0.0050 | 88% |
| Si–Se | 2.281 | 2 | 0.0021 | 0.0021 | 0.0025 | 0.0030 | 0.0040 | 0.0052 | 90% |
| Si–Se | 2.281 | 2 | 0.0020 | 0.0021 | 0.0024 | 0.0029 | 0.0039 | 0.0050 | 89% |
| Si–Se | 2.283 | 2 | 0.0021 | 0.0021 | 0.0025 | 0.0030 | 0.0040 | 0.0051 | 90% |
| Si–Se | 2.286 | 2 | 0.0021 | 0.0021 | 0.0025 | 0.0031 | 0.0041 | 0.0053 | 91% |
| Si–Se | 2.287 | 2 | 0.0022 | 0.0022 | 0.0026 | 0.0033 | 0.0044 | 0.0056 | 89% |
| Si–Se | 2.290 | 2 | 0.0021 | 0.0021 | 0.0025 | 0.0030 | 0.0041 | 0.0052 | 87% |
| Si–Se | 2.293 | 2 | 0.0021 | 0.0022 | 0.0026 | 0.0032 | 0.0043 | 0.0055 | 92% |
| Si–Se | 2.299 | 2 | 0.0022 | 0.0023 | 0.0027 | 0.0034 | 0.0046 | 0.0059 | 89% |
| Si–Se | 2.309 | 2 | 0.0022 | 0.0022 | 0.0026 | 0.0033 | 0.0044 | 0.0057 | 88% |
| Si–Se | 2.313 | 2 | 0.0022 | 0.0023 | 0.0027 | 0.0033 | 0.0045 | 0.0057 | 87% |
| Ti–Se | 2.408 | 2 | 0.0021 | 0.0024 | 0.0032 | 0.0043 | 0.0060 | 0.0079 | 83% |
| Ti–Se | 2.415 | 2 | 0.0021 | 0.0023 | 0.0032 | 0.0042 | 0.0060 | 0.0078 | 83% |
| Ti–Se | 2.456 | 2 | 0.0025 | 0.0029 | 0.0042 | 0.0058 | 0.0084 | 0.0110 | 83% |
| Ti–Se | 2.457 | 2 | 0.0025 | 0.0029 | 0.0041 | 0.0056 | 0.0081 | 0.0106 | 84% |
| Ti–Se | 2.572 | 2 | 0.0027 | 0.0031 | 0.0045 | 0.0063 | 0.0091 | 0.0119 | 77% |
| Ti–Se | 2.602 | 2 | 0.0027 | 0.0032 | 0.0048 | 0.0067 | 0.0096 | 0.0127 | 74% |
| Ti–Se | 2.629 | 2 | 0.0025 | 0.0029 | 0.0043 | 0.0059 | 0.0084 | 0.0111 | 77% |
| Ti–Se | 2.661 | 2 | 0.0027 | 0.0033 | 0.0049 | 0.0069 | 0.0100 | 0.0131 | 72% |
| Ti–Se | 2.662 | 2 | 0.0029 | 0.0036 | 0.0055 | 0.0077 | 0.0112 | 0.0147 | 75% |
| Ti–Se | 2.671 | 2 | 0.0030 | 0.0038 | 0.0060 | 0.0084 | 0.0123 | 0.0162 | 73% |
| Ti–Se | 2.689 | 2 | 0.0031 | 0.0040 | 0.0062 | 0.0088 | 0.0128 | 0.0168 | 67% |
| Ti–Se | 2.766 | 2 | 0.0036 | 0.0050 | 0.0082 | 0.0117 | 0.0172 | 0.0228 | 57% |
| Pb–Se | 2.774 | 2 | 0.0019 | 0.0024 | 0.0039 | 0.0056 | 0.0082 | 0.0109 | 89% |
| Pb–Se | 2.789 | 2 | 0.0019 | 0.0026 | 0.0043 | 0.0061 | 0.0090 | 0.0120 | 87% |
| Pb–Se | 2.937 | 2 | 0.0027 | 0.0049 | 0.0087 | 0.0128 | 0.0190 | 0.0252 | 68% |
| Pb–Se | 2.956 | 2 | 0.0028 | 0.0055 | 0.0100 | 0.0147 | 0.0218 | 0.0290 | 61% |
| Pb–Se | 2.980 | 2 | 0.0026 | 0.0044 | 0.0079 | 0.0116 | 0.0172 | 0.0228 | 78% |
| Pb–Se | 2.999 | 2 | 0.0028 | 0.0050 | 0.0090 | 0.0132 | 0.0197 | 0.0261 | 76% |
| Pb–Se | 3.176 | 2 | 0.0035 | 0.0077 | 0.0145 | 0.0214 | 0.0319 | 0.0424 | 48% |
| Pb–Se | 3.207 | 2 | 0.0035 | 0.0079 | 0.0147 | 0.0218 | 0.0325 | 0.0433 | 46% |
| Pb–Se | 3.225 | 2 | 0.0037 | 0.0092 | 0.0174 | 0.0257 | 0.0384 | 0.0511 | 40% |
| Pb–Se | 3.262 | 2 | 0.0038 | 0.0090 | 0.0169 | 0.0251 | 0.0375 | 0.0499 | 41% |
| Pb–Se | 3.630 | 2 | 0.0039 | 0.0101 | 0.0192 | 0.0285 | 0.0426 | 0.0567 | 21% |
| Pb–Se | 3.701 | 2 | 0.0036 | 0.0087 | 0.0163 | 0.0242 | 0.0361 | 0.0481 | 23% |

Where a shell is narrow, a measurement sees its thermal σ² and the static variance of its lengths added together. By kind, and split at any gap of over 0.2 Å, these are:

| Pair | Contacts in the primitive cell | Mean length (Å) | Static variance (Å²) | Thermal σ² at 20 K (Å²) | At 300 K | Range of lengths (Å) | Range of σ² at 300 K |
| --- | --- | --- | --- | --- | --- | --- | --- |
| Si–Se | 48 | 2.277 | 0.0005 | 0.0021 | 0.0030 | 2.214 to 2.313 | 0.0025 to 0.0034 |
| Ti–Se | 24 | 2.582 | 0.0132 | 0.0027 | 0.0069 | 2.408 to 2.766 | 0.0042 to 0.0117 |
| Pb–Se from 2.77 Å | 20 | 3.030 | 0.0286 | 0.0029 | 0.0158 | 2.774 to 3.262 | 0.0056 to 0.0257 |
| Pb–Se from 3.63 Å | 4 | 3.665 | 0.0013 | 0.0038 | 0.0264 | 3.630 to 3.701 | 0.0242 to 0.0285 |

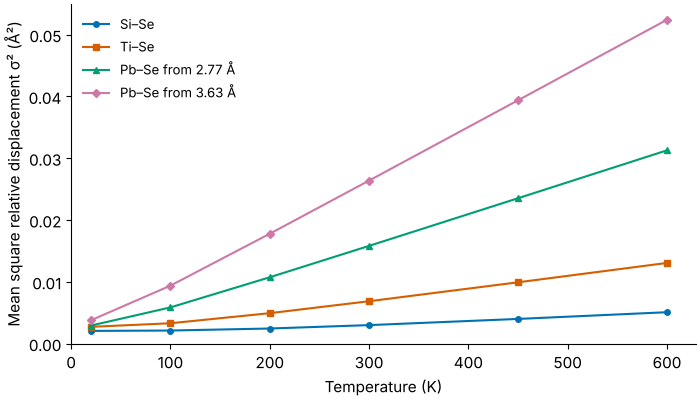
The mean σ² of each kind of near contact in F2. A stiff bond has a small value that rises slowly.

### Pair distribution

Every pair within 13.5 Å adds a Gaussian of variance σ² at its distance. With ρᵢⱼ(r) the pairs of two elements per Å and per atom, each counted from both of its atoms, ρ the atoms per Å³ and w an element's weight, G(r) = Σ wᵢ·wⱼ·ρᵢⱼ(r)/(⟨w⟩²·r) − 4πr·ρ. Here ρ = 1/25.876. For X-rays w is taken as the atomic number, and for neutrons it is the natural element's scattering length in pymatgen's table. That length is negative for Ti, whose pairs with the other elements give negative peaks. At 300 K, in 1/Å²:

| r (Å) | X-rays | neutrons |
| --- | --- | --- |
| 1.20 | −0.58 | −0.58 |
| 1.30 | −0.63 | −0.63 |
| 1.40 | −0.68 | −0.68 |
| 1.50 | −0.73 | −0.73 |
| 1.60 | −0.78 | −0.78 |
| 1.70 | −0.83 | −0.83 |
| 1.80 | −0.87 | −0.87 |
| 1.90 | −0.92 | −0.92 |
| 2.00 | −0.97 | −0.97 |
| 2.10 | −0.99 | −0.97 |
| 2.20 | −0.05 | 0.70 |
| 2.30 | 1.13 | 2.57 |
| 2.40 | −0.47 | −1.15 |
| 2.50 | −0.73 | −1.66 |
| 2.60 | −0.60 | −1.78 |
| 2.70 | −0.30 | −1.45 |
| 2.80 | −0.13 | −0.82 |
| 2.90 | −0.29 | −0.68 |
| 3.00 | −0.33 | −0.68 |
| 3.10 | −0.50 | −0.77 |
| 3.20 | −0.48 | −0.63 |
| 3.30 | −0.19 | −0.17 |
| 3.40 | 0.38 | 0.77 |
| 3.50 | 1.27 | 2.21 |
| 3.60 | 1.55 | 2.68 |
| 3.70 | 1.33 | 2.35 |
| 3.80 | 1.37 | 2.30 |
| 3.90 | 1.40 | 2.16 |
| 4.00 | 0.93 | 1.37 |
| 4.10 | 0.29 | 0.35 |
| 4.20 | −0.08 | −0.29 |
| 4.30 | −0.21 | −0.57 |
| 4.40 | −0.26 | −0.66 |
| 4.50 | −0.26 | −0.59 |
| 4.60 | −0.27 | −0.51 |
| 4.70 | −0.38 | −0.57 |
| 4.80 | −0.58 | −0.76 |
| 4.90 | −0.71 | −0.87 |
| 5.00 | −0.72 | −0.80 |
| 5.10 | −0.88 | −0.97 |
| 5.20 | −1.09 | −1.28 |
| 5.30 | −1.12 | −1.35 |
| 5.40 | −0.93 | −1.09 |
| 5.50 | −0.54 | −0.56 |
| 5.60 | −0.20 | −0.19 |
| 5.70 | 0.06 | −0.04 |
| 5.80 | 0.41 | 0.16 |
| 5.90 | 0.76 | 0.45 |
| 6.00 | 1.00 | 0.75 |
| 6.10 | 1.03 | 0.82 |
| 6.20 | 0.76 | 0.57 |
| 6.30 | 0.49 | 0.42 |
| 6.40 | 0.38 | 0.56 |
| 6.50 | 0.28 | 0.68 |
| 6.60 | 0.11 | 0.59 |
| 6.70 | −0.10 | 0.34 |
| 6.80 | −0.16 | 0.14 |
| 6.90 | 0.03 | 0.16 |
| 7.00 | 0.32 | 0.38 |
| 7.10 | 0.54 | 0.65 |
| 7.20 | 0.56 | 0.73 |
| 7.30 | 0.40 | 0.51 |
| 7.40 | 0.20 | 0.18 |
| 7.50 | 0.04 | −0.08 |
| 7.60 | −0.08 | −0.25 |
| 7.70 | −0.21 | −0.36 |
| 7.80 | −0.38 | −0.45 |
| 7.90 | −0.54 | −0.64 |
| 8.00 | −0.69 | −0.92 |

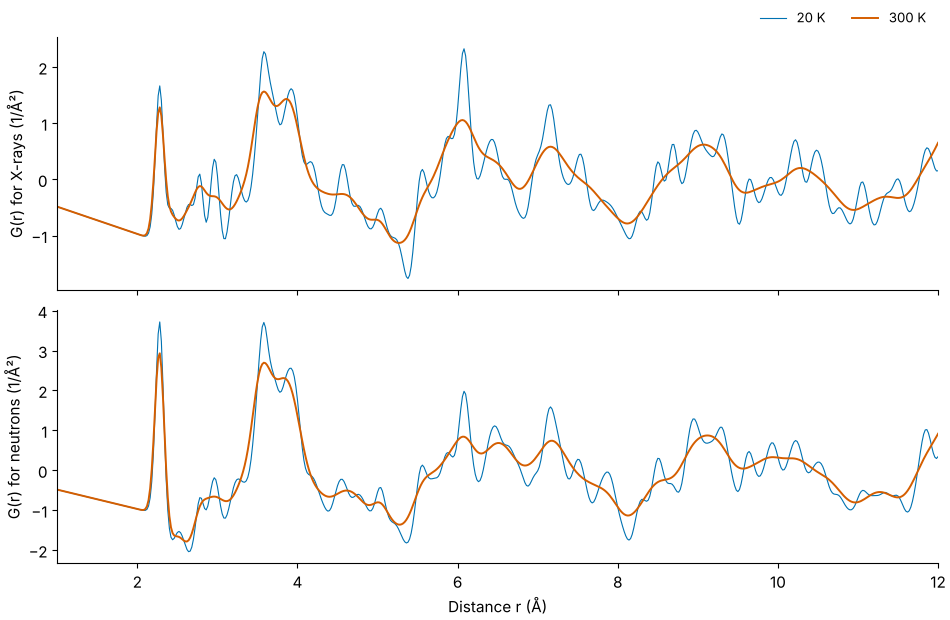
The reduced pair distribution function of F2 at 20 and 300 K, weighted for X-rays and for neutrons. The peaks' widths come from harmonic vibration alone, with no instrument's blur.

### Kinetic energies and isotopes

An atom's kinetic energy K is half of its share of every mode's energy, and its mean force constant is its mass times its mean square angular frequency. K exceeds the classical 3kT/2 by an amount that, when hot, goes as the force constant over the mass, so among one element's sites the stiffest draws the heavy isotopes most. Modes too soft to count elsewhere are given their classical energy here. For a nominal isotope one unit heavier than the element's mean mass m, whether or not it has one, ln β = (K/kT − 3/2)/(m + 1), to first order in the mass. For the first site below at 300 K that is (49.880/25.852 − 1.5)/(28.09 + 1) = 14.77×10⁻³. Between two phases at equilibrium the difference of their 1000 ln β is the vibrational part of the fractionation, per thousand. In the heaviest elements the nucleus's size matters more.

| Element | Atoms | Nearest neighbour (Å) | K at 20 K (meV) | K at 300 K | K at 600 K | Force constant (N/m) | 1000 ln β at 300 K | At 600 K |
| --- | --- | --- | --- | --- | --- | --- | --- | --- |
| Si | 2 | 2.269 | 35.065 | 49.880 | 83.404 | 265 | 14.77 | 3.89 |
| Si | 2 | 2.265 | 35.200 | 49.956 | 83.445 | 267 | 14.87 | 3.92 |
| Si | 2 | 2.214 | 34.899 | 49.779 | 83.349 | 263 | 14.63 | 3.85 |
| Si | 2 | 2.220 | 34.783 | 49.707 | 83.309 | 261 | 14.53 | 3.83 |
| Si | 2 | 2.271 | 33.615 | 48.971 | 82.897 | 242 | 13.56 | 3.55 |
| Si | 2 | 2.277 | 33.785 | 49.058 | 82.944 | 244 | 13.67 | 3.58 |
| Ti | 2 | 2.408 | 20.014 | 42.696 | 79.559 | 153 | 3.10 | 0.79 |
| Ti | 2 | 2.415 | 19.977 | 42.694 | 79.558 | 153 | 3.10 | 0.79 |
| Se | 2 | 2.408 | 12.357 | 40.454 | 78.406 | 107 | 0.81 | 0.21 |
| Se | 2 | 2.415 | 12.949 | 40.554 | 78.457 | 113 | 0.86 | 0.22 |
| Se | 2 | 2.277 | 13.312 | 40.690 | 78.530 | 123 | 0.92 | 0.24 |
| Se | 2 | 2.275 | 13.697 | 41.192 | 78.802 | 158 | 1.17 | 0.30 |
| Se | 2 | 2.279 | 14.284 | 40.919 | 78.648 | 138 | 1.04 | 0.26 |
| Se | 2 | 2.269 | 13.999 | 41.186 | 78.797 | 157 | 1.16 | 0.30 |
| Se | 2 | 2.272 | 13.915 | 41.234 | 78.824 | 161 | 1.19 | 0.31 |
| Se | 2 | 2.293 | 14.220 | 41.079 | 78.736 | 149 | 1.11 | 0.29 |
| Se | 2 | 2.278 | 13.251 | 40.699 | 78.535 | 123 | 0.93 | 0.24 |
| Se | 2 | 2.279 | 14.019 | 41.139 | 78.770 | 154 | 1.14 | 0.29 |
| Se | 2 | 2.271 | 14.298 | 40.938 | 78.658 | 139 | 1.04 | 0.27 |
| Se | 2 | 2.283 | 13.811 | 41.084 | 78.741 | 150 | 1.12 | 0.29 |
| Se | 2 | 2.220 | 12.060 | 40.633 | 78.509 | 120 | 0.90 | 0.23 |
| Se | 2 | 2.287 | 13.413 | 40.671 | 78.520 | 121 | 0.92 | 0.23 |
| Se | 2 | 2.299 | 13.384 | 40.651 | 78.509 | 120 | 0.91 | 0.23 |
| Se | 2 | 2.286 | 14.031 | 41.062 | 78.727 | 148 | 1.10 | 0.28 |
| Se | 2 | 2.214 | 12.411 | 40.692 | 78.539 | 124 | 0.93 | 0.24 |
| Se | 2 | 2.265 | 14.059 | 41.189 | 78.798 | 157 | 1.17 | 0.30 |
| Pb | 2 | 2.774 | 5.874 | 39.159 | 77.748 | 63 | 0.07 | 0.02 |
| Pb | 2 | 2.789 | 5.736 | 39.140 | 77.738 | 60 | 0.07 | 0.02 |

## Limits

As a test, six supercells were drawn from the harmonic phonons' own distribution of displacements, with zero-point motion. This is the rms force that the harmonic constants miss in them, as a share of the whole, at the first of 100, 300 and 600 K where it passes 40%. The test's supercell is smaller than the phonons', and has harmonic constants of its own. A large share need not shift an element's mean frequency much.

| T (K) | All atoms of F2 | Si | Ti | Se | Pb |
| --- | --- | --- | --- | --- | --- |
| 600 | 32% | 27% | 36% | 31% | 55% |

The motion is harmonic, so the peaks are symmetric. These values have no error bar of their own. For Pb in F2 55% of the rms force isn't harmonic at 600 K, so that element's motion is rough from there. No separate long-range electric term is added to the phonons, so the splitting of longitudinal from transverse optical modes is missing at Γ and rough near it.
